# The melt: density, structure, diffusion and viscosity: Na2Cu4TeCl8, polymorph S777

The nominal charges in Na2Cu4TeCl8 are Na +1, Cu +2, Te -2 and Cl -1.

Classical molecular dynamics of the melt in a learned interatomic potential, with diffusion from mean squared displacements and viscosity from the Green–Kubo relation. A melt has no memory of a polymorph, so this holds for the composition. The box holds 240 atoms for 82 ps, so the melt cannot part into two liquids or lose a gas as a real one might, and diffusion in so small a box is somewhat too slow. The nuclei are classical, and the potential has no explicit electrons.

A box of 240 atoms was melted at 956 K and drawn out into a cube. Copies were run at 1.05, 1.2 and 1.35 times 597 K, a working value that was set from the runs on polymorph S777 and is not a melting point. Each settled for 12 ps and was measured for 20 ps at zero pressure, and then ran for 50 ps at its mean volume with a weak thermostat. The time step was 3 fs.

A run is left out if it swelled to over 2.5 times the volume of the crystal at rest, as when something boils off, or if its volume drifted steadily by over 6% from the first three tenths of the measured stretch to the last three. So is any run hotter than one that swelled.

| T (K) | Volume over the crystal's | Drift (%) | Kept |
| --- | --- | --- | --- |
| 630 | 1.25 ± 0.02 | 3.7 | yes |
| 720 | 1.28 ± 0.01 | -0.1 | yes |
| 810 | 1.32 ± 0.02 | -0.7 | yes |

At 630 K the volume still changed by over 3%, so the values there are rough.

## Density and heat capacity

The enthalpy is measured from the crystal at rest, whose volume is 21.87 Å³ per atom. Errors are from five blocks, and are doubled, since a melt's blocks are correlated. The density is 1.66054 × 47.424/V, where 47.424 is the mean atomic mass.

| T set (K) | T found (K) | Enthalpy (meV/atom) | V (Å³/atom) | Density (g/cm³) |
| --- | --- | --- | --- | --- |
| 630 | 634 | 212.7 ± 7.8 | 27.39 ± 0.50 | 2.875 ± 0.052 |
| 720 | 722 | 245.8 ± 2.6 | 27.97 ± 0.27 | 2.816 ± 0.027 |
| 810 | 804 | 272.5 ± 7.1 | 28.78 ± 0.39 | 2.736 ± 0.037 |

A melt that is still settling, or boiling, shows a drift. These are successive tenths of each measured stretch, as the enthalpy and V.

| Tenth | 630 K | 720 K | 810 K |
| --- | --- | --- | --- |
| 1 | 199.3, 27.22 | 251.0, 28.15 | 265.4, 28.60 |
| 2 | 208.5, 26.96 | 236.6, 28.38 | 267.2, 28.53 |
| 3 | 208.3, 26.84 | 240.1, 27.89 | 280.5, 28.88 |
| 4 | 203.8, 26.78 | 244.6, 27.90 | 283.1, 29.94 |
| 5 | 205.8, 27.11 | 242.5, 27.45 | 281.8, 29.32 |
| 6 | 219.6, 27.12 | 248.3, 27.54 | 279.4, 28.55 |
| 7 | 231.0, 27.85 | 246.6, 28.03 | 269.9, 28.58 |
| 8 | 221.1, 28.47 | 251.5, 28.38 | 264.0, 28.92 |
| 9 | 218.5, 28.07 | 253.6, 28.16 | 268.8, 28.57 |
| 10 | 211.1, 27.49 | 243.3, 27.77 | 264.9, 27.93 |

A straight line's slope is Σ (T − T̄) y / Σ (T − T̄)², with the temperatures found, and its error is from the points' errors or their scatter, whichever is larger. With y = ln V the expansion is 4.20/14456 = 290 ± 134 × 10⁻⁶/K, and with y the enthalpy the heat capacity is 5089/14456 = 0.3520 meV/K per atom, or 4.08 ± 0.72 k.

## Structure

g(r) is the density of one element's atoms at a distance r from another's, over their mean density. It was gathered in steps of 0.05 Å, and is printed in steps of 0.1 Å from the first that isn't empty.

At 630 K:

| r (Å) | Na–Na | Na–Cl | Na–Cu | Na–Te | Cl–Cl | Cl–Cu | Cl–Te | Cu–Cu | Cu–Te | Te–Te |
| --- | --- | --- | --- | --- | --- | --- | --- | --- | --- | --- |
| 1.95 | 0 | 0 | 0 | 0 | 0 | 0.09 | 0 | 0 | 0 | 0 |
| 2.05 | 0 | 0 | 0 | 0 | 0 | 1.87 | 0 | 0 | 0 | 0 |
| 2.15 | 0 | 0 | 0 | 0 | 0 | 5.68 | 0.06 | 0 | 0 | 0 |
| 2.25 | 0 | 0.02 | 0 | 0 | 0 | 5.98 | 1.33 | 0.04 | 0.04 | 0 |
| 2.35 | 0 | 0.28 | 0 | 0 | 0 | 3.80 | 3.85 | 0.18 | 0.53 | 0 |
| 2.45 | 0 | 1.11 | 0 | 0 | 0 | 2.10 | 3.38 | 0.53 | 1.63 | 0.21 |
| 2.55 | 0 | 2.71 | 0.01 | 0 | 0 | 1.28 | 1.99 | 0.85 | 1.28 | 3.04 |
| 2.65 | 0 | 3.70 | 0.03 | 0 | 0 | 0.86 | 1.38 | 1.11 | 1.18 | 10.09 |
| 2.75 | 0 | 4.05 | 0.09 | 0 | 0 | 0.64 | 0.92 | 1.36 | 0.78 | 9.37 |
| 2.85 | 0.02 | 3.47 | 0.17 | 0 | 0.02 | 0.59 | 0.83 | 1.26 | 0.47 | 5.77 |
| 2.95 | 0.01 | 2.71 | 0.34 | 0.03 | 0.07 | 0.55 | 0.72 | 1.27 | 0.44 | 2.11 |
| 3.05 | 0.03 | 2.11 | 0.58 | 0.03 | 0.18 | 0.51 | 0.66 | 1.37 | 0.41 | 0.52 |
| 3.15 | 0.08 | 1.56 | 0.79 | 0.09 | 0.43 | 0.55 | 0.58 | 1.33 | 0.44 | 0.36 |
| 3.25 | 0.17 | 1.20 | 0.93 | 0.08 | 0.85 | 0.57 | 0.59 | 1.42 | 0.47 | 0.15 |
| 3.35 | 0.33 | 0.96 | 1.25 | 0.14 | 1.26 | 0.61 | 0.64 | 1.43 | 0.55 | 0 |
| 3.45 | 0.47 | 0.78 | 1.49 | 0.17 | 1.57 | 0.67 | 0.75 | 1.40 | 0.59 | 0 |
| 3.55 | 0.58 | 0.72 | 1.66 | 0.31 | 1.91 | 0.70 | 0.91 | 1.35 | 0.67 | 0.03 |
| 3.65 | 0.86 | 0.66 | 1.82 | 0.45 | 2.06 | 0.72 | 1.11 | 1.30 | 0.88 | 0.12 |
| 3.75 | 1.07 | 0.56 | 1.85 | 0.54 | 2.07 | 0.72 | 1.23 | 1.30 | 0.88 | 0.14 |
| 3.85 | 1.34 | 0.56 | 1.87 | 0.58 | 2.03 | 0.78 | 1.26 | 1.30 | 1.04 | 0.17 |
| 3.95 | 1.59 | 0.54 | 1.81 | 0.74 | 1.94 | 0.80 | 1.33 | 1.18 | 1.08 | 0.39 |
| 4.05 | 1.64 | 0.50 | 1.91 | 1.05 | 1.81 | 0.78 | 1.24 | 1.08 | 1.09 | 0.47 |
| 4.15 | 1.59 | 0.52 | 1.72 | 0.98 | 1.79 | 0.81 | 1.11 | 1.02 | 1.06 | 0.63 |
| 4.25 | 1.51 | 0.56 | 1.71 | 0.97 | 1.64 | 0.81 | 1.02 | 0.92 | 1.04 | 0.96 |
| 4.35 | 1.53 | 0.55 | 1.77 | 1.14 | 1.40 | 0.85 | 0.94 | 0.92 | 1.04 | 1.00 |
| 4.45 | 1.64 | 0.57 | 1.53 | 1.07 | 1.14 | 0.86 | 0.85 | 0.91 | 0.97 | 0.84 |
| 4.55 | 1.72 | 0.63 | 1.44 | 1.23 | 0.95 | 0.90 | 0.84 | 0.82 | 1.01 | 0.99 |
| 4.65 | 1.65 | 0.68 | 1.36 | 1.21 | 0.83 | 0.95 | 0.77 | 0.76 | 0.91 | 1.05 |
| 4.75 | 1.56 | 0.76 | 1.35 | 1.18 | 0.78 | 0.99 | 0.78 | 0.80 | 0.88 | 0.86 |
| 4.85 | 1.44 | 0.75 | 1.25 | 1.18 | 0.74 | 1.02 | 0.73 | 0.78 | 0.86 | 0.70 |
| 4.95 | 1.39 | 0.85 | 1.12 | 1.08 | 0.72 | 1.06 | 0.85 | 0.79 | 0.85 | 0.84 |
| 5.05 | 1.38 | 0.91 | 1.07 | 1.11 | 0.77 | 1.10 | 0.81 | 0.82 | 0.92 | 0.85 |
| 5.15 | 1.40 | 0.94 | 0.95 | 1.08 | 0.77 | 1.11 | 0.82 | 0.81 | 0.91 | 0.81 |
| 5.25 | 1.23 | 0.99 | 0.90 | 1.01 | 0.78 | 1.16 | 0.91 | 0.83 | 0.94 | 0.91 |
| 5.35 | 1.16 | 1.05 | 0.82 | 1.03 | 0.77 | 1.17 | 0.94 | 0.86 | 0.89 | 0.93 |
| 5.45 | 1.05 | 1.10 | 0.81 | 1.07 | 0.75 | 1.21 | 0.96 | 0.82 | 0.91 | 1.03 |
| 5.55 | 0.92 | 1.15 | 0.79 | 1.09 | 0.76 | 1.21 | 1.02 | 0.84 | 0.92 | 0.90 |
| 5.65 | 0.89 | 1.22 | 0.80 | 0.92 | 0.79 | 1.23 | 1.06 | 0.93 | 0.93 | 0.72 |
| 5.75 | 0.90 | 1.24 | 0.79 | 1.01 | 0.77 | 1.18 | 1.12 | 0.89 | 0.99 | 1.00 |
| 5.85 | 0.78 | 1.27 | 0.83 | 1.03 | 0.79 | 1.16 | 1.08 | 0.95 | 1.02 | 0.95 |
| 5.95 | 0.78 | 1.28 | 0.85 | 1.00 | 0.80 | 1.13 | 1.09 | 0.95 | 1.03 | 0.95 |

At 720 K:

| r (Å) | Na–Na | Na–Cl | Na–Cu | Na–Te | Cl–Cl | Cl–Cu | Cl–Te | Cu–Cu | Cu–Te | Te–Te |
| --- | --- | --- | --- | --- | --- | --- | --- | --- | --- | --- |
| 1.95 | 0 | 0 | 0 | 0 | 0 | 0.15 | 0 | 0 | 0 | 0 |
| 2.05 | 0 | 0 | 0 | 0 | 0 | 2.00 | 0 | 0 | 0 | 0 |
| 2.15 | 0 | 0 | 0 | 0 | 0 | 5.93 | 0.07 | 0.01 | 0 | 0 |
| 2.25 | 0 | 0.03 | 0 | 0 | 0 | 5.94 | 1.14 | 0.06 | 0.04 | 0 |
| 2.35 | 0 | 0.30 | 0 | 0 | 0 | 3.76 | 3.57 | 0.23 | 0.38 | 0 |
| 2.45 | 0 | 1.29 | 0 | 0 | 0 | 2.22 | 3.24 | 0.51 | 0.84 | 0.16 |
| 2.55 | 0 | 2.67 | 0.02 | 0 | 0 | 1.37 | 1.86 | 0.95 | 0.89 | 3.45 |
| 2.65 | 0 | 3.77 | 0.04 | 0 | 0 | 0.93 | 1.31 | 1.23 | 0.76 | 11.16 |
| 2.75 | 0 | 3.75 | 0.13 | 0 | 0 | 0.69 | 1.01 | 1.31 | 0.48 | 11.69 |
| 2.85 | 0 | 3.32 | 0.25 | 0.01 | 0.02 | 0.59 | 0.80 | 1.38 | 0.38 | 7.24 |
| 2.95 | 0.02 | 2.66 | 0.37 | 0.03 | 0.08 | 0.55 | 0.67 | 1.38 | 0.36 | 2.51 |
| 3.05 | 0.06 | 2.06 | 0.54 | 0.07 | 0.22 | 0.54 | 0.60 | 1.41 | 0.44 | 0.74 |
| 3.15 | 0.10 | 1.57 | 0.74 | 0.07 | 0.50 | 0.52 | 0.59 | 1.35 | 0.39 | 0.40 |
| 3.25 | 0.19 | 1.24 | 0.99 | 0.15 | 0.91 | 0.54 | 0.67 | 1.39 | 0.44 | 0.31 |
| 3.35 | 0.31 | 0.99 | 1.24 | 0.22 | 1.31 | 0.57 | 0.71 | 1.44 | 0.44 | 0.32 |
| 3.45 | 0.37 | 0.81 | 1.50 | 0.28 | 1.65 | 0.58 | 0.82 | 1.34 | 0.48 | 0.33 |
| 3.55 | 0.62 | 0.73 | 1.65 | 0.39 | 1.87 | 0.67 | 0.93 | 1.35 | 0.56 | 0.44 |
| 3.65 | 0.70 | 0.66 | 1.67 | 0.33 | 1.96 | 0.70 | 1.12 | 1.38 | 0.68 | 0.44 |
| 3.75 | 0.96 | 0.59 | 1.85 | 0.58 | 1.94 | 0.73 | 1.10 | 1.31 | 0.74 | 0.70 |
| 3.85 | 1.11 | 0.58 | 1.80 | 0.67 | 1.91 | 0.73 | 1.19 | 1.33 | 0.84 | 0.82 |
| 3.95 | 1.48 | 0.58 | 1.85 | 0.88 | 1.85 | 0.73 | 1.15 | 1.22 | 0.84 | 0.84 |
| 4.05 | 1.40 | 0.57 | 1.78 | 0.98 | 1.81 | 0.77 | 1.07 | 1.07 | 0.89 | 1.04 |
| 4.15 | 1.45 | 0.56 | 1.66 | 1.20 | 1.78 | 0.81 | 1.08 | 1.11 | 0.82 | 1.22 |
| 4.25 | 1.56 | 0.59 | 1.57 | 1.04 | 1.66 | 0.83 | 0.94 | 1.07 | 0.98 | 1.31 |
| 4.35 | 1.55 | 0.60 | 1.56 | 1.27 | 1.42 | 0.88 | 0.86 | 0.95 | 0.92 | 1.10 |
| 4.45 | 1.54 | 0.61 | 1.47 | 1.12 | 1.20 | 0.88 | 0.84 | 0.93 | 0.92 | 0.95 |
| 4.55 | 1.50 | 0.64 | 1.41 | 1.24 | 0.97 | 0.95 | 0.82 | 0.84 | 0.91 | 0.78 |
| 4.65 | 1.49 | 0.75 | 1.34 | 1.14 | 0.87 | 0.93 | 0.76 | 0.87 | 0.84 | 0.93 |
| 4.75 | 1.53 | 0.74 | 1.28 | 1.12 | 0.77 | 0.99 | 0.78 | 0.79 | 0.93 | 0.80 |
| 4.85 | 1.41 | 0.84 | 1.16 | 1.08 | 0.77 | 1.05 | 0.78 | 0.80 | 0.94 | 0.71 |
| 4.95 | 1.53 | 0.87 | 1.13 | 1.03 | 0.77 | 1.07 | 0.77 | 0.83 | 0.93 | 0.75 |
| 5.05 | 1.39 | 0.87 | 1.04 | 1.00 | 0.77 | 1.13 | 0.85 | 0.86 | 0.96 | 0.76 |
| 5.15 | 1.41 | 0.95 | 0.98 | 0.91 | 0.80 | 1.16 | 0.86 | 0.82 | 0.98 | 0.83 |
| 5.25 | 1.29 | 1.01 | 0.91 | 1.03 | 0.77 | 1.18 | 0.95 | 0.86 | 0.94 | 1.01 |
| 5.35 | 1.17 | 1.08 | 0.90 | 0.88 | 0.78 | 1.21 | 0.94 | 0.88 | 0.93 | 0.88 |
| 5.45 | 1.11 | 1.10 | 0.83 | 0.91 | 0.76 | 1.22 | 0.94 | 0.88 | 0.94 | 0.80 |
| 5.55 | 0.96 | 1.15 | 0.83 | 0.87 | 0.75 | 1.22 | 1.06 | 0.93 | 0.99 | 1.11 |
| 5.65 | 1.00 | 1.18 | 0.83 | 0.93 | 0.77 | 1.19 | 1.05 | 0.93 | 1.04 | 0.95 |
| 5.75 | 0.90 | 1.23 | 0.82 | 0.88 | 0.77 | 1.19 | 1.13 | 0.92 | 1.00 | 0.98 |
| 5.85 | 0.86 | 1.24 | 0.78 | 0.94 | 0.79 | 1.15 | 1.09 | 0.94 | 0.98 | 1.15 |
| 5.95 | 0.87 | 1.23 | 0.83 | 0.93 | 0.83 | 1.10 | 1.15 | 0.98 | 0.97 | 1.18 |

At 810 K:

| r (Å) | Na–Na | Na–Cl | Na–Cu | Na–Te | Cl–Cl | Cl–Cu | Cl–Te | Cu–Cu | Cu–Te | Te–Te |
| --- | --- | --- | --- | --- | --- | --- | --- | --- | --- | --- |
| 1.95 | 0 | 0 | 0 | 0 | 0 | 0.21 | 0 | 0 | 0 | 0 |
| 2.05 | 0 | 0 | 0 | 0 | 0 | 2.39 | 0 | 0 | 0 | 0 |
| 2.15 | 0 | 0 | 0 | 0 | 0 | 5.79 | 0.12 | 0 | 0 | 0 |
| 2.25 | 0 | 0.05 | 0 | 0 | 0 | 5.69 | 1.82 | 0.10 | 0.07 | 0 |
| 2.35 | 0 | 0.45 | 0 | 0 | 0 | 3.59 | 4.22 | 0.27 | 0.30 | 0 |
| 2.45 | 0 | 1.54 | 0 | 0 | 0 | 2.11 | 3.27 | 0.70 | 0.85 | 0.39 |
| 2.55 | 0 | 2.78 | 0.03 | 0 | 0 | 1.30 | 2.06 | 1.03 | 0.92 | 2.56 |
| 2.65 | 0 | 3.54 | 0.09 | 0 | 0 | 0.94 | 1.30 | 1.20 | 0.78 | 9.44 |
| 2.75 | 0.01 | 3.65 | 0.18 | 0.01 | 0.01 | 0.73 | 1.06 | 1.47 | 0.54 | 9.57 |
| 2.85 | 0.01 | 3.03 | 0.29 | 0.01 | 0.03 | 0.60 | 0.86 | 1.54 | 0.41 | 7.24 |
| 2.95 | 0.02 | 2.46 | 0.53 | 0.04 | 0.11 | 0.60 | 0.71 | 1.38 | 0.36 | 3.82 |
| 3.05 | 0.07 | 1.92 | 0.68 | 0.03 | 0.29 | 0.53 | 0.65 | 1.40 | 0.37 | 1.56 |
| 3.15 | 0.20 | 1.58 | 0.80 | 0.13 | 0.57 | 0.56 | 0.68 | 1.41 | 0.40 | 1.09 |
| 3.25 | 0.21 | 1.20 | 1.07 | 0.12 | 0.92 | 0.59 | 0.59 | 1.42 | 0.46 | 0.83 |
| 3.35 | 0.35 | 0.98 | 1.18 | 0.19 | 1.26 | 0.64 | 0.69 | 1.35 | 0.46 | 0.85 |
| 3.45 | 0.62 | 0.85 | 1.54 | 0.18 | 1.59 | 0.64 | 0.73 | 1.41 | 0.61 | 0.63 |
| 3.55 | 0.66 | 0.71 | 1.55 | 0.27 | 1.78 | 0.69 | 0.84 | 1.38 | 0.61 | 1.18 |
| 3.65 | 1.02 | 0.69 | 1.55 | 0.39 | 1.92 | 0.68 | 0.93 | 1.37 | 0.74 | 0.83 |
| 3.75 | 1.04 | 0.69 | 1.65 | 0.55 | 1.90 | 0.73 | 0.95 | 1.29 | 0.78 | 0.86 |
| 3.85 | 1.27 | 0.59 | 1.80 | 0.49 | 1.83 | 0.74 | 1.01 | 1.19 | 0.84 | 0.89 |
| 3.95 | 1.43 | 0.62 | 1.66 | 0.78 | 1.84 | 0.75 | 0.98 | 1.14 | 0.86 | 1.37 |
| 4.05 | 1.55 | 0.58 | 1.67 | 0.78 | 1.78 | 0.79 | 1.00 | 1.12 | 0.92 | 1.46 |
| 4.15 | 1.64 | 0.56 | 1.54 | 0.99 | 1.77 | 0.82 | 0.91 | 0.98 | 0.90 | 1.49 |
| 4.25 | 1.65 | 0.62 | 1.57 | 0.98 | 1.67 | 0.87 | 0.91 | 1.07 | 0.92 | 1.83 |
| 4.35 | 1.53 | 0.58 | 1.48 | 1.05 | 1.44 | 0.89 | 0.87 | 1.03 | 0.78 | 1.64 |
| 4.45 | 1.66 | 0.62 | 1.49 | 0.94 | 1.19 | 0.89 | 0.84 | 0.95 | 0.88 | 1.54 |
| 4.55 | 1.62 | 0.65 | 1.33 | 1.13 | 1.00 | 0.91 | 0.76 | 0.88 | 0.85 | 1.26 |
| 4.65 | 1.62 | 0.71 | 1.31 | 1.05 | 0.88 | 0.95 | 0.80 | 0.92 | 0.86 | 1.14 |
| 4.75 | 1.41 | 0.76 | 1.24 | 1.01 | 0.83 | 1.01 | 0.80 | 0.86 | 0.81 | 1.03 |
| 4.85 | 1.47 | 0.80 | 1.18 | 1.16 | 0.81 | 1.04 | 0.81 | 0.92 | 0.79 | 1.02 |
| 4.95 | 1.53 | 0.86 | 1.13 | 1.03 | 0.80 | 1.04 | 0.83 | 0.94 | 0.85 | 1.19 |
| 5.05 | 1.33 | 0.92 | 1.06 | 1.02 | 0.79 | 1.10 | 0.87 | 0.87 | 0.88 | 1.13 |
| 5.15 | 1.20 | 0.95 | 0.95 | 1.08 | 0.80 | 1.14 | 0.96 | 0.87 | 0.87 | 1.10 |
| 5.25 | 1.20 | 0.99 | 0.89 | 0.98 | 0.81 | 1.13 | 0.90 | 0.90 | 0.87 | 1.25 |
| 5.35 | 1.15 | 1.02 | 0.85 | 0.92 | 0.78 | 1.19 | 1.02 | 0.93 | 0.87 | 1.11 |
| 5.45 | 1.02 | 1.05 | 0.84 | 0.92 | 0.77 | 1.22 | 1.06 | 0.96 | 0.88 | 1.40 |
| 5.55 | 1.07 | 1.12 | 0.85 | 0.88 | 0.75 | 1.21 | 1.04 | 0.91 | 0.92 | 1.13 |
| 5.65 | 0.98 | 1.18 | 0.86 | 0.87 | 0.76 | 1.19 | 1.12 | 0.96 | 0.88 | 1.22 |
| 5.75 | 0.88 | 1.22 | 0.81 | 0.95 | 0.78 | 1.17 | 1.14 | 0.95 | 0.95 | 1.15 |
| 5.85 | 0.83 | 1.19 | 0.90 | 0.95 | 0.79 | 1.13 | 1.13 | 0.94 | 0.94 | 1.08 |
| 5.95 | 0.87 | 1.24 | 0.85 | 0.89 | 0.83 | 1.09 | 1.12 | 1.03 | 0.91 | 1.14 |

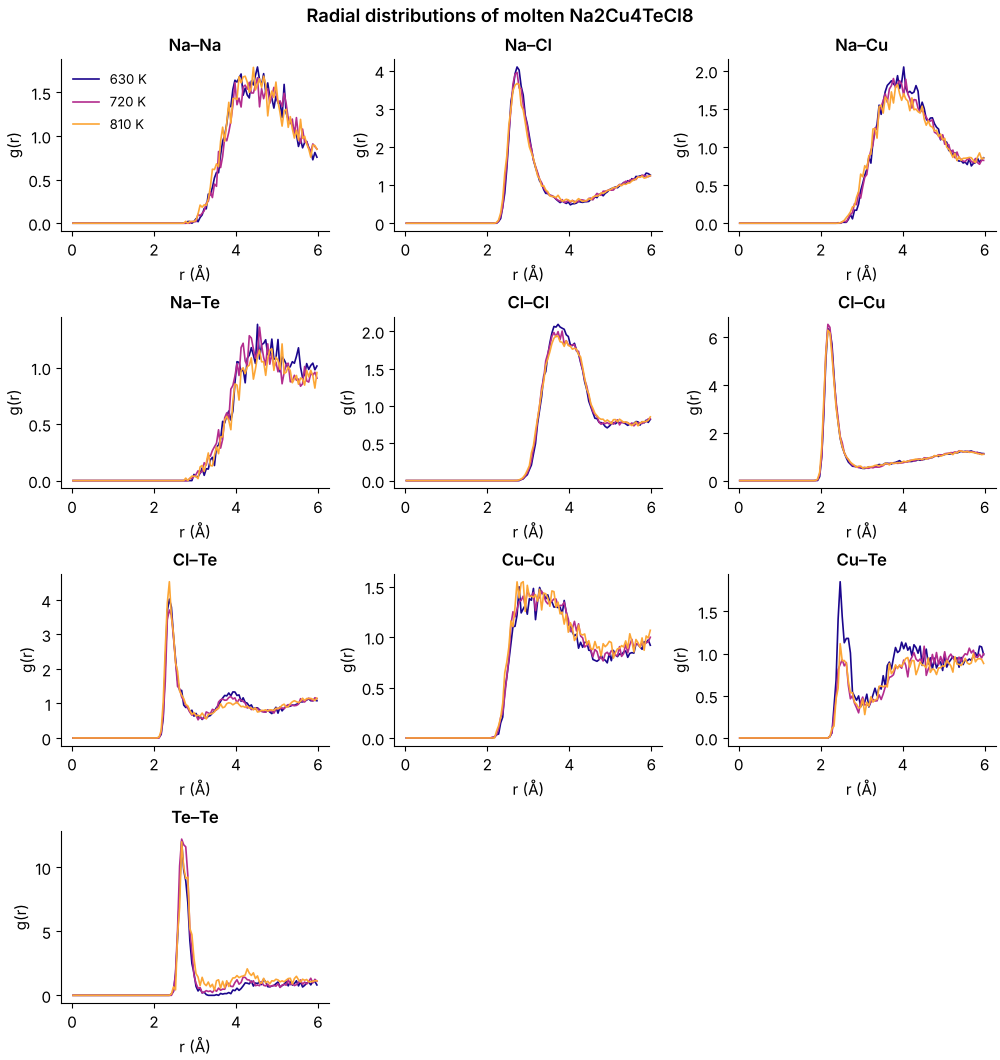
The radial distribution of each pair of elements in molten Na2Cu4TeCl8, at 630, 720 and 810 K.

The number of neighbours is the integral of 4πr²ρ g(r) out to the minimum after the first peak, on the finer steps. A peak under 0.8 doesn't count, and a pair is left out unless g(r), smoothed, then falls to under 1 and under 0.6 of the peak within the range gathered.

| T (K) | Pair | Peak (Å) | Height | Minimum (Å) | Of the second round the first | Of the first round the second |
| --- | --- | --- | --- | --- | --- | --- |
| 720 | Na–Na | 4.33 | 1.6 | 5.85 | 3.99 | 3.99 |
| 810 | Na–Na | 4.23 | 1.7 | 5.85 | 3.96 | 3.96 |
| 630 | Na–Cl | 2.73 | 4.1 | 4.10 | 6.19 | 1.55 |
| 720 | Na–Cl | 2.73 | 3.9 | 3.95 | 5.74 | 1.44 |
| 810 | Na–Cl | 2.73 | 3.7 | 4.15 | 5.97 | 1.49 |
| 630 | Na–Cu | 4.03 | 2.1 | 5.70 | 8.12 | 4.06 |
| 810 | Na–Cu | 3.88 | 1.8 | 5.75 | 7.62 | 3.81 |
| 630 | Cl–Cl | 3.73 | 2.1 | 4.95 | 10.04 | 10.04 |
| 720 | Cl–Cl | 3.83 | 2.0 | 5.60 | 13.19 | 13.19 |
| 810 | Cl–Cl | 3.68 | 1.9 | 5.55 | 12.60 | 12.60 |
| 630 | Cl–Cu | 2.18 | 6.4 | 3.05 | 1.58 | 3.17 |
| 720 | Cl–Cu | 2.18 | 6.5 | 3.20 | 1.69 | 3.38 |
| 810 | Cl–Cu | 2.18 | 6.3 | 3.10 | 1.57 | 3.13 |
| 630 | Cl–Te | 2.38 | 4.0 | 3.20 | 0.32 | 2.52 |
| 720 | Cl–Te | 2.38 | 3.7 | 3.15 | 0.28 | 2.28 |
| 810 | Cl–Te | 2.38 | 4.5 | 3.30 | 0.34 | 2.69 |
| 630 | Cu–Cu | 3.28 | 1.5 | 4.70 | 4.09 | 4.09 |
| 720 | Cu–Cu | 2.98 | 1.5 | 4.80 | 4.37 | 4.37 |
| 810 | Cu–Cu | 2.88 | 1.5 | 4.80 | 4.31 | 4.31 |
| 630 | Cu–Te | 2.48 | 1.9 | 3.00 | 0.13 | 0.53 |
| 720 | Cu–Te | 2.53 | 0.9 | 2.95 | 0.08 | 0.32 |
| 810 | Cu–Te | 2.48 | 1.1 | 3.10 | 0.09 | 0.38 |
| 630 | Te–Te | 2.68 | 12.1 | 3.45 | 0.73 | 0.73 |
| 720 | Te–Te | 2.68 | 12.2 | 3.30 | 0.85 | 0.85 |
| 810 | Te–Te | 2.68 | 12.0 | 3.45 | 0.87 | 0.87 |

The same integral, out to about a covalent bond's length, shows bonds between elements that were given negative nominal charges, which those charges don't allow for. The crystal's are counted for as many atoms. All runs began from one melt, so any beyond the crystal's may have formed while that was made.

| T (K) | Pair | Within (Å) | Bonds in the box |
| --- | --- | --- | --- |
| crystal at rest | Cl–Te | 2.75 | 32.0 |
| crystal at rest | Te–Te | 3.15 | 0.0 |
| 630 | Cl–Te | 2.75 | 29.3 |
| 630 | Te–Te | 3.15 | 5.8 |
| 720 | Cl–Te | 2.75 | 27.0 |
| 720 | Te–Te | 3.15 | 6.7 |
| 810 | Cl–Te | 2.75 | 29.6 |
| 810 | Te–Te | 3.15 | 6.2 |

## Diffusion

The mean squared displacement of Na, in Å²:

| Time (ps) | 630 K | 720 K | 810 K |
| --- | --- | --- | --- |
| 0.1 | 0.41 | 0.47 | 0.55 |
| 0.2 | 0.82 | 0.96 | 1.17 |
| 0.3 | 1.12 | 1.35 | 1.68 |
| 0.4 | 1.37 | 1.68 | 2.14 |
| 0.7 | 2.02 | 2.60 | 3.41 |
| 1.2 | 2.91 | 3.95 | 5.27 |
| 1.9 | 4.00 | 5.79 | 7.65 |
| 3.1 | 5.86 | 8.97 | 11.64 |
| 5.0 | 8.44 | 14.36 | 17.28 |
| 7.5 | 11.85 | 21.74 | 25.45 |
| 10.0 | 15.07 | 29.71 | 33.56 |
| 12.5 | 17.70 | 36.96 | 41.66 |
| 15.0 | 20.82 | 44.43 | 51.50 |
| 17.5 | 23.37 | 51.46 | 60.09 |
| 20.0 | 26.74 | 60.43 | 69.58 |

The mean squared displacement of Cl, in Å²:

| Time (ps) | 630 K | 720 K | 810 K |
| --- | --- | --- | --- |
| 0.1 | 0.23 | 0.26 | 0.31 |
| 0.2 | 0.50 | 0.58 | 0.70 |
| 0.3 | 0.71 | 0.84 | 1.03 |
| 0.4 | 0.89 | 1.07 | 1.34 |
| 0.7 | 1.30 | 1.66 | 2.13 |
| 1.2 | 1.79 | 2.45 | 3.24 |
| 1.9 | 2.33 | 3.48 | 4.60 |
| 3.1 | 3.17 | 5.23 | 6.82 |
| 5.0 | 4.45 | 7.97 | 10.27 |
| 7.5 | 6.23 | 11.82 | 15.02 |
| 10.0 | 7.76 | 15.36 | 19.75 |
| 12.5 | 9.17 | 18.65 | 24.59 |
| 15.0 | 10.66 | 22.46 | 29.43 |
| 17.5 | 12.09 | 25.85 | 34.36 |
| 20.0 | 13.61 | 29.81 | 39.07 |

The mean squared displacement of Cu, in Å²:

| Time (ps) | 630 K | 720 K | 810 K |
| --- | --- | --- | --- |
| 0.1 | 0.18 | 0.20 | 0.24 |
| 0.2 | 0.54 | 0.61 | 0.72 |
| 0.3 | 0.89 | 1.02 | 1.22 |
| 0.4 | 1.18 | 1.37 | 1.66 |
| 0.7 | 1.82 | 2.21 | 2.77 |
| 1.2 | 2.68 | 3.42 | 4.41 |
| 1.9 | 3.67 | 4.97 | 6.58 |
| 3.1 | 5.34 | 7.63 | 10.21 |
| 5.0 | 7.98 | 11.99 | 15.78 |
| 7.5 | 11.73 | 18.21 | 23.71 |
| 10.0 | 15.46 | 24.25 | 31.15 |
| 12.5 | 19.27 | 30.67 | 38.64 |
| 15.0 | 23.18 | 37.55 | 45.88 |
| 17.5 | 26.50 | 43.95 | 53.54 |
| 20.0 | 30.22 | 49.66 | 60.82 |

The mean squared displacement of Te, in Å²:

| Time (ps) | 630 K | 720 K | 810 K |
| --- | --- | --- | --- |
| 0.1 | 0.08 | 0.10 | 0.11 |
| 0.2 | 0.23 | 0.27 | 0.32 |
| 0.3 | 0.38 | 0.47 | 0.55 |
| 0.4 | 0.52 | 0.66 | 0.77 |
| 0.7 | 0.84 | 1.16 | 1.37 |
| 1.2 | 1.20 | 1.84 | 2.19 |
| 1.9 | 1.62 | 2.61 | 3.13 |
| 3.1 | 2.17 | 3.84 | 4.54 |
| 5.0 | 2.97 | 5.85 | 7.08 |
| 7.5 | 4.13 | 8.35 | 10.60 |
| 10.0 | 5.05 | 11.07 | 14.43 |
| 12.5 | 5.48 | 13.37 | 18.62 |
| 15.0 | 6.38 | 16.51 | 24.18 |
| 17.5 | 6.78 | 19.48 | 29.01 |
| 20.0 | 8.46 | 23.46 | 35.17 |

D is a sixth of the slope between a tenth and four tenths of the run, with an error from resampling the atoms. The table has it in 10⁻⁵ cm²/s, which is a tenth of an Å²/ps.

| Element | 630 K | 720 K | 810 K |
| --- | --- | --- | --- |
| Na | 1.99 ± 0.27 | 5.04 ± 0.65 | 5.80 ± 0.85 |
| Cl | 1.00 ± 0.06 | 2.39 ± 0.11 | 3.20 ± 0.19 |
| Cu | 2.47 ± 0.22 | 4.22 ± 0.34 | 4.97 ± 0.36 |
| Te | 0.55 ± 0.07 | 1.91 ± 0.25 | 3.11 ± 0.74 |

## Viscosity

The viscosity is V/kT times the integral of a shear stress's correlation with itself. Five independent shear stresses were followed, each in two halves of the run, and the error is the standard error of those ten. The table has the integral in mPa s against its upper limit.

| Limit (ps) | 630 K | 720 K | 810 K |
| --- | --- | --- | --- |
| 0.2 | 0.82 ± 0.06 | 0.75 ± 0.04 | 0.64 ± 0.02 |
| 0.4 | 1.17 ± 0.11 | 1.03 ± 0.07 | 0.82 ± 0.05 |
| 0.6 | 1.42 ± 0.15 | 1.21 ± 0.10 | 0.89 ± 0.06 |
| 0.8 | 1.63 ± 0.21 | 1.36 ± 0.12 | 0.97 ± 0.06 |
| 1.0 | 1.85 ± 0.25 | 1.46 ± 0.15 | 1.00 ± 0.08 |
| 1.2 | 2.02 ± 0.30 | 1.53 ± 0.17 | 1.03 ± 0.09 |
| 1.4 | 2.22 ± 0.35 | 1.54 ± 0.18 | 1.05 ± 0.10 |
| 1.6 | 2.34 ± 0.40 | 1.51 ± 0.19 | 1.09 ± 0.11 |
| 1.8 | 2.48 ± 0.45 | 1.49 ± 0.20 | 1.07 ± 0.12 |
| 2.0 | 2.60 ± 0.51 | 1.45 ± 0.21 | 1.10 ± 0.14 |
| 2.2 | 2.71 ± 0.57 | 1.47 ± 0.22 | 1.09 ± 0.17 |
| 2.4 | 2.87 ± 0.62 | 1.48 ± 0.23 | 1.06 ± 0.20 |
| 2.6 | 2.97 ± 0.64 | 1.47 ± 0.24 | 1.07 ± 0.23 |
| 2.8 | 3.07 ± 0.67 | 1.47 ± 0.24 | 1.10 ± 0.25 |
| 3.0 | 3.19 ± 0.69 | 1.50 ± 0.25 | 1.11 ± 0.26 |
| 3.2 | 3.28 ± 0.73 | 1.55 ± 0.25 | 1.11 ± 0.27 |
| 3.4 | 3.39 ± 0.76 | 1.60 ± 0.26 | 1.16 ± 0.29 |
| 3.6 | 3.50 ± 0.81 | 1.54 ± 0.24 | 1.21 ± 0.31 |
| 3.8 | 3.60 ± 0.85 | 1.46 ± 0.24 | 1.23 ± 0.32 |
| 4.0 | 3.70 ± 0.89 | 1.42 ± 0.23 | 1.30 ± 0.31 |

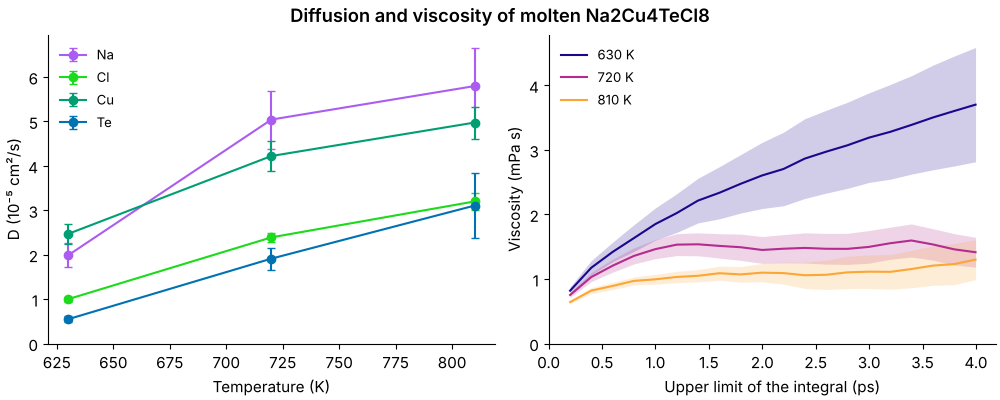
Each element's diffusion coefficient in molten Na2Cu4TeCl8 against temperature (left), and the Green–Kubo integral of its shear stress with its standard error (right). Its noise grows with the limit, so a viscosity is read from the first stretch that rises by under 15%, if there is one, and leaves out any later drift.

Noise grows with the limit, so the value taken is the mean over the first stretch, from 0.6, 1, 1.4 or 2 ps to twice that, in which the integral rises by under 15%. Half that stretch's change is added to its error in quadrature. Failing such a stretch the last is used, and gives only a lower limit if the rise is larger than the error. At 630 K it is over 3.17 ± 0.89 mPa s, from 2 to 4 ps. At 720 K it is 1.50 ± 0.18 mPa s, from 1 to 2 ps. At 810 K it is 1.06 ± 0.12 mPa s, from 1 to 2 ps.
